# Inelastic neutron scattering: Na4Tl2Zn12Ag3Hg3Au36, polymorph F1

The nominal charges in Na4Tl2Zn12Ag3Hg3Au36 are Na +1, Tl +1, Zn +2, Ag +1, Hg +1 and Au -1.

The phonons here are calculated in the learned interatomic potential that was used for the structure search.

A neutron that creates a phonon loses that phonon's energy, so the scattering at each momentum transfer Q maps the spectrum. For one mode of angular frequency ω and eigenvector e, the strength is |Σ b·exp(−Q·U·Q/2)·(Q·e)/√m|²·(n + 1)·ħ/(2ω). Σ runs over the primitive cell's N atoms, b is the natural element's coherent scattering length in pymatgen's table, U the atom's mean square displacement, m its mass and n the mode's occupation. The dynamical matrix is taken at Q with the atoms' positions in its phases, so e already holds the phase factor through which the atoms interfere. S(Q, E) is the sum of the strengths in an energy bin, averaged over the directions of Q, and divided by N and by the bin's width. Modes under 0.1 THz are left out.

Polymorph F1 is an ensemble of orderings. This covers ordering F1-1 (P1, 60 atoms) and ordering F1-554 (P1, 60 atoms), which stand for 83% and 17% of its weight at 300 K, each for itself and for any uncalculated orderings that are assigned to it.

## Ordering F1-1

The phonons are the learned potential's, from a supercell of 2700 atoms. In each of 40 shells of Q, 0.25 1/Å thick, 100 vectors were drawn at random. The table gives S(Q, E) in thousandths of fm² per meV and atom, averaged over ranges of Q in 1/Å. Empty rows are skipped. Below the optical modes the scattering comes from few of the vectors, and is the least sure. Warming fills the low modes, but its thermal factor also weakens every one-phonon line, so the warm spectrum can lie under the cold one at high energies.

| Energy (meV) | 20 K, Q 0 to 2 | 20 K, Q 2 to 4 | 20 K, Q 4 to 6 | 20 K, Q 6 to 8 | 20 K, Q 8 to 10 | 300 K, Q 2 to 10 |
| --- | --- | --- | --- | --- | --- | --- |
| 0.0 to 0.8 | 0.1 | 30.1 | 52.9 | 10.0 | 7.4 | 256.1 |
| 0.8 to 1.6 | 0.1 | 3.2 | 81.4 | 79.4 | 67.9 | 421.9 |
| 1.6 to 2.4 | 0.3 | 19.3 | 96.9 | 91.2 | 155.2 | 513.3 |
| 2.4 to 3.2 | 0.4 | 22.5 | 76.5 | 189.2 | 186.1 | 571.6 |
| 3.2 to 4.0 | 0.6 | 30.1 | 93.0 | 201.6 | 226.7 | 560.0 |
| 4.0 to 4.8 | 0.9 | 38.4 | 101.0 | 192.2 | 352.4 | 593.9 |
| 4.8 to 5.6 | 1.6 | 58.9 | 169.8 | 283.0 | 475.8 | 767.6 |
| 5.6 to 6.4 | 2.4 | 73.8 | 204.0 | 375.4 | 568.7 | 847.5 |
| 6.4 to 7.2 | 3.5 | 91.3 | 244.0 | 449.5 | 676.2 | 923.1 |
| 7.2 to 8.0 | 3.9 | 84.7 | 230.1 | 428.2 | 668.8 | 823.2 |
| 8.0 to 8.8 | 3.9 | 67.1 | 181.5 | 330.5 | 532.4 | 599.0 |
| 8.8 to 9.6 | 4.6 | 54.1 | 143.9 | 248.8 | 429.4 | 438.5 |
| 9.6 to 10.4 | 4.9 | 44.8 | 115.9 | 219.5 | 345.6 | 341.8 |
| 10.4 to 11.2 | 4.4 | 37.1 | 102.5 | 187.3 | 285.6 | 273.8 |
| 11.2 to 12.0 | 4.0 | 26.1 | 70.7 | 134.3 | 208.7 | 185.2 |
| 12.0 to 12.8 | 4.4 | 24.2 | 64.3 | 116.3 | 179.8 | 153.7 |
| 12.8 to 13.7 | 4.6 | 23.2 | 61.2 | 114.5 | 181.5 | 144.3 |
| 13.7 to 14.5 | 4.8 | 22.7 | 57.2 | 112.3 | 173.9 | 132.1 |
| 14.5 to 15.3 | 3.5 | 15.8 | 42.1 | 76.4 | 120.3 | 88.6 |
| 15.3 to 16.1 | 1.8 | 10.3 | 24.6 | 48.5 | 73.5 | 52.9 |
| 16.1 to 16.9 | 2.2 | 12.7 | 32.6 | 66.4 | 103.6 | 70.0 |
| 16.9 to 17.7 | 2.3 | 11.9 | 29.6 | 55.5 | 83.2 | 56.4 |
| 17.7 to 18.5 | 3.4 | 15.7 | 42.6 | 73.8 | 114.2 | 75.5 |
| 18.5 to 19.3 | 3.5 | 13.6 | 31.9 | 61.6 | 108.2 | 63.2 |
| 19.3 to 20.1 | 3.9 | 13.3 | 32.1 | 65.9 | 109.1 | 63.2 |
| 20.1 to 20.9 | 4.2 | 16.2 | 40.6 | 79.5 | 120.0 | 72.5 |
| 20.9 to 21.7 | 4.4 | 15.1 | 41.3 | 81.7 | 122.7 | 72.8 |
| 21.7 to 22.5 | 4.4 | 17.7 | 42.9 | 84.4 | 124.0 | 73.7 |
| 22.5 to 23.3 | 1.5 | 5.9 | 12.9 | 25.8 | 46.9 | 24.3 |
| 26.5 to 27.3 | 0.5 | 2.7 | 6.8 | 12.5 | 17.1 | 9.6 |
| 27.3 to 28.1 | 1.0 | 5.2 | 13.2 | 24.1 | 32.6 | 18.2 |
| 28.1 to 28.9 | 0.5 | 2.6 | 6.5 | 12.0 | 16.2 | 9.1 |
| 28.9 to 29.7 | 1.4 | 6.8 | 17.0 | 30.4 | 46.3 | 23.8 |
| 29.7 to 30.5 | 1.1 | 6.0 | 15.0 | 25.9 | 42.1 | 20.9 |
| 30.5 to 31.3 | 1.3 | 7.3 | 18.3 | 32.8 | 48.4 | 24.8 |

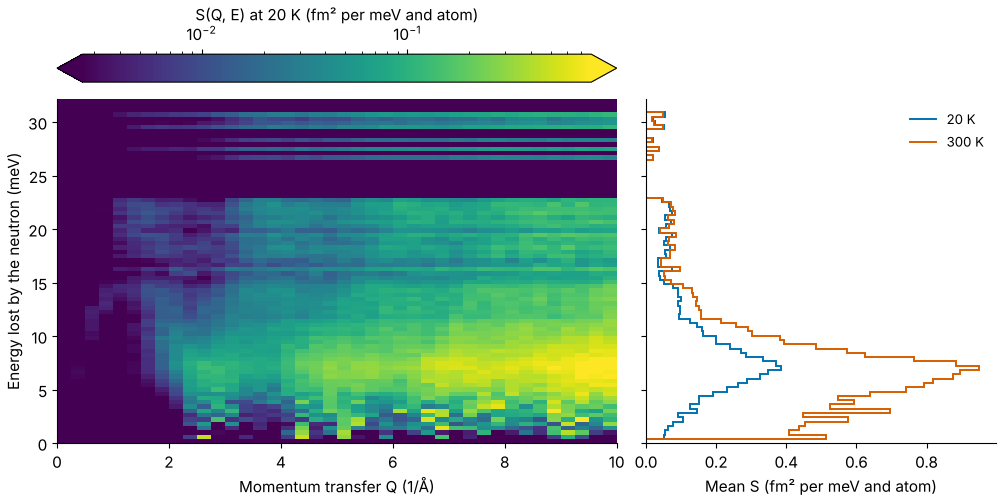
The coherent one-phonon scattering by a powder of ordering F1-1 at 20 K (left, on a logarithmic scale), and its mean over Q from 2 to 10 1/Å at two temperatures (right). The speckle comes from sampling 100 vectors in each shell of Q.

These are the peaks of the mean spectrum at 20 K. A peak is a bin, 0.40 meV wide, that stands over three combined standard errors above the dip between it and any higher one. The search starts after the first bin that lies wholly above 0.1 THz, and at most the ten highest are listed.

| Energy (meV) | THz | S (fm² per meV and atom) | Standard error of S over ten batches of directions |
| --- | --- | --- | --- |
| 7.0 | 1.70 | 0.3836 | ±0.0055 |
| 16.3 | 3.93 | 0.0736 | ±0.0016 |
| 18.3 | 4.42 | 0.0691 | ±0.0024 |
| 19.5 | 4.71 | 0.0746 | ±0.0018 |
| 20.7 | 5.00 | 0.0715 | ±0.0014 |
| 21.5 | 5.19 | 0.0750 | ±0.0013 |
| 26.7 | 6.46 | 0.0195 | ±0.0003 |
| 27.5 | 6.65 | 0.0375 | ±0.0006 |
| 29.5 | 7.14 | 0.0502 | ±0.0010 |
| 30.7 | 7.43 | 0.0534 | ±0.0005 |

## Ordering F1-554

The phonons are the learned potential's, from a supercell of 2700 atoms. In each of 40 shells of Q, 0.25 1/Å thick, 100 vectors were drawn at random. The table gives S(Q, E) in thousandths of fm² per meV and atom, averaged over ranges of Q in 1/Å. Empty rows are skipped. Below the optical modes the scattering comes from few of the vectors, and is the least sure. Warming fills the low modes, but its thermal factor also weakens every one-phonon line, so the warm spectrum can lie under the cold one at high energies.

| Energy (meV) | 20 K, Q 0 to 2 | 20 K, Q 2 to 4 | 20 K, Q 4 to 6 | 20 K, Q 6 to 8 | 20 K, Q 8 to 10 | 300 K, Q 2 to 10 |
| --- | --- | --- | --- | --- | --- | --- |
| 0.0 to 0.8 | 0.1 | 30.0 | 19.3 | 86.3 | 8.7 | 334.4 |
| 0.8 to 1.6 | 0.2 | 2.9 | 75.1 | 35.5 | 92.7 | 364.2 |
| 1.6 to 2.4 | 0.3 | 19.9 | 121.5 | 125.0 | 190.4 | 652.4 |
| 2.4 to 3.2 | 0.5 | 28.1 | 79.6 | 173.7 | 193.7 | 563.9 |
| 3.2 to 4.0 | 0.7 | 32.3 | 97.6 | 235.1 | 273.2 | 638.8 |
| 4.0 to 4.8 | 1.0 | 39.9 | 114.9 | 189.7 | 360.0 | 604.4 |
| 4.8 to 5.6 | 1.7 | 59.8 | 164.2 | 313.6 | 482.0 | 782.5 |
| 5.6 to 6.4 | 2.3 | 74.6 | 211.7 | 367.8 | 563.8 | 843.5 |
| 6.4 to 7.2 | 3.3 | 87.9 | 236.4 | 431.8 | 669.6 | 897.5 |
| 7.2 to 8.0 | 3.6 | 83.8 | 221.1 | 416.3 | 643.3 | 793.6 |
| 8.0 to 8.8 | 3.7 | 64.8 | 178.7 | 326.3 | 526.2 | 588.1 |
| 8.8 to 9.6 | 3.7 | 48.6 | 132.3 | 231.0 | 382.3 | 396.8 |
| 9.6 to 10.4 | 4.0 | 40.7 | 107.1 | 196.7 | 319.8 | 311.0 |
| 10.4 to 11.2 | 4.6 | 38.3 | 100.9 | 187.0 | 290.7 | 273.9 |
| 11.2 to 12.0 | 4.6 | 30.3 | 83.1 | 154.3 | 234.2 | 211.1 |
| 12.0 to 12.8 | 4.3 | 23.2 | 62.2 | 116.1 | 179.3 | 151.2 |
| 12.8 to 13.6 | 5.1 | 25.0 | 68.5 | 123.4 | 202.0 | 158.5 |
| 13.6 to 14.4 | 4.3 | 23.0 | 54.5 | 108.0 | 168.1 | 126.6 |
| 14.4 to 15.2 | 3.5 | 15.4 | 42.2 | 79.9 | 119.1 | 88.4 |
| 15.2 to 16.0 | 2.2 | 10.7 | 25.5 | 50.8 | 77.8 | 53.9 |
| 16.0 to 16.8 | 2.4 | 14.5 | 36.0 | 69.8 | 111.3 | 74.5 |
| 16.8 to 17.6 | 2.6 | 12.4 | 30.9 | 57.0 | 88.0 | 59.1 |
| 17.6 to 18.4 | 3.1 | 12.8 | 35.5 | 60.0 | 85.8 | 59.7 |
| 18.4 to 19.2 | 2.6 | 12.6 | 31.2 | 63.7 | 108.9 | 64.1 |
| 19.2 to 20.0 | 4.5 | 16.3 | 39.6 | 76.1 | 131.6 | 76.3 |
| 20.0 to 20.8 | 4.4 | 15.6 | 38.3 | 75.0 | 117.7 | 69.9 |
| 20.8 to 21.6 | 4.2 | 15.6 | 42.3 | 83.8 | 117.9 | 73.0 |
| 21.6 to 22.4 | 4.9 | 22.2 | 54.3 | 105.8 | 155.0 | 92.3 |
| 22.4 to 23.2 | 2.7 | 10.6 | 24.3 | 49.8 | 79.5 | 43.7 |
| 25.6 to 26.4 | 0.9 | 5.2 | 13.5 | 25.6 | 36.0 | 19.6 |
| 27.2 to 28.0 | 1.1 | 5.1 | 13.4 | 23.3 | 31.5 | 17.5 |
| 28.0 to 28.8 | 0.8 | 4.3 | 11.0 | 18.7 | 30.7 | 15.1 |
| 28.8 to 29.6 | 0.1 | 1.0 | 2.2 | 3.7 | 6.4 | 3.1 |
| 29.6 to 30.4 | 1.7 | 7.5 | 18.7 | 31.9 | 49.1 | 24.4 |
| 30.4 to 31.2 | 0.5 | 2.6 | 6.0 | 10.7 | 17.2 | 8.3 |

These are the peaks of the mean spectrum at 20 K. A peak is a bin, 0.40 meV wide, that stands over three combined standard errors above the dip between it and any higher one. The search starts after the first bin that lies wholly above 0.1 THz, and at most the ten highest are listed.

| Energy (meV) | THz | S (fm² per meV and atom) | Standard error of S over ten batches of directions |
| --- | --- | --- | --- |
| 7.0 | 1.69 | 0.3619 | ±0.0064 |
| 13.0 | 3.15 | 0.1163 | ±0.0026 |
| 16.2 | 3.92 | 0.0757 | ±0.0025 |
| 17.0 | 4.11 | 0.0489 | ±0.0015 |
| 18.6 | 4.50 | 0.0726 | ±0.0029 |
| 19.8 | 4.79 | 0.0716 | ±0.0015 |
| 20.6 | 4.99 | 0.0845 | ±0.0018 |
| 22.2 | 5.37 | 0.0855 | ±0.0019 |
| 26.2 | 6.34 | 0.0401 | ±0.0008 |
| 30.2 | 7.31 | 0.0536 | ±0.0007 |

## Limits

As a test, six supercells were drawn from the harmonic phonons' own distribution of displacements, with zero-point motion. This is the rms force that the harmonic constants miss in them, as a share of the whole, at the first of 100, 300 and 600 K where it passes 40%. The test's supercell is smaller than the phonons', and has harmonic constants of its own. A large share need not shift an element's mean frequency much.

| T (K) | All atoms of ordering F1-1 | Na | Zn | Ag | Au | Hg | Tl |
| --- | --- | --- | --- | --- | --- | --- | --- |
| 600 | 44% | 30% | 44% | 39% | 45% | 46% | 40% |

| T (K) | All atoms of ordering F1-554 | Na | Ag | Hg | Zn | Au | Tl |
| --- | --- | --- | --- | --- | --- | --- | --- |
| 600 | 45% | 32% | 38% | 51% | 44% | 46% | 43% |

The bars cover the sampling alone. Incoherent scattering, absorption, scattering by several phonons and the modes' widths are left out, as is which Q and E an instrument can reach. In ordering F1-1 44% of the rms force at 600 K isn't harmonic, so its values at that temperature and above are rough. In ordering F1-554 45% of the rms force at 600 K isn't harmonic, so its values at that temperature and above are rough. No separate long-range electric term is added to the phonons, so the splitting of longitudinal from transverse optical modes is missing at Γ and rough near it. Neutrons are strongly absorbed by natural Hg, and that absorption is left out.
